# Phonon polaritons: Zr2Ti2Mn3Fe2Sn3F44, polymorph F1

The nominal charges in Zr2Ti2Mn3Fe2Sn3F44 are Zr +4, Ti +4, Mn +4, Fe +2, Sn +4 and F -1.

## Ordering F1-6 (P1)

It stands for 79% of the polymorph at 300 K. Its modes are its own, so what follows isn't averaged with other orderings.

The modes are from r²SCAN+rVV10 with a Hubbard U of 3.79 eV on Fe and 5.39 eV on Mn, and the response to a field from HSE06, in our DFT code. The log of the vibrations tells of the spins and the U.

Light and a polar vibration of the same frequency mix into a phonon polariton. Its wave vector is k = 2πν√ε(ν), where ε(ν) is ε∞ plus each mode's S/(ν₀² − ν²). The strengths S follow from the Born charges and the modes, and are printed in the log of the infrared spectrum.

With ε∞ of 2.493, 2.481 and 2.539 along x, y and z, and without damping, these give the following. A dash marks a negative permittivity, at which no wave travels. Only the diagonal is used, which is approximate in a crystal of this low symmetry.

| cm⁻¹ | ε xx | ε yy | ε zz | k/2π along x, y, z's fields (cm⁻¹) |
| --- | --- | --- | --- | --- |
| 10.4 | 8.96 | 9.71 | 6.13 | 31 32 26 |
| 20.4 | 9.06 | 9.81 | 6.15 | 61 64 51 |
| 30.4 | 9.28 | 10.01 | 6.19 | 93 96 76 |
| 40.4 | 10.04 | 10.39 | 6.45 | 128 130 103 |
| 50.4 | 15.10 | 11.90 | 6.36 | 196 174 127 |
| 60.4 | 7.84 | 9.82 | 6.36 | 169 189 152 |
| 70.4 | 7.33 | 11.37 | 6.44 | 191 237 179 |
| 80.4 | 8.98 | 10.19 | 6.45 | 241 257 204 |
| 90.4 | 9.04 | 10.89 | 7.09 | 272 298 241 |
| 100.4 | 10.43 | 14.10 | 6.54 | 324 377 257 |
| 110.4 | 10.45 | 14.59 | 7.23 | 357 422 297 |
| 120.4 | 13.95 | 15.55 | 7.19 | 450 475 323 |
| 130.4 | 21.68 | 14.22 | 7.06 | 607 492 347 |
| 140.4 | 5.66 | 14.19 | 6.84 | 334 529 367 |
| 150.4 | 10.39 | -27.47 | 7.47 | 485 – 411 |
| 160.4 | 14.63 | 12.11 | 8.51 | 614 558 468 |
| 170.4 | -11.39 | -2.38 | -1.32 | – – – |
| 180.4 | 4.34 | -13.63 | 5.04 | 376 – 405 |
| 190.4 | 37.15 | 9.73 | 8.93 | 1161 594 569 |
| 200.4 | 132.60 | 23.58 | 26.16 | 2308 973 1025 |
| 210.4 | 26.11 | 1.23 | 10.10 | 1075 233 669 |
| 220.4 | -124.80 | -116.28 | -6.07 | – – – |
| 230.4 | -0.35 | 2.75 | 12.81 | – 382 825 |
| 240.4 | 33.46 | -5.94 | 64.71 | 1391 – 1934 |
| 250.4 | -9.50 | 19.41 | 17.68 | – 1103 1053 |
| 260.4 | -1.02 | 1.25 | -3.64 | – 291 – |
| 270.4 | 1.40 | -5.50 | 1.09 | 320 – 283 |
| 280.4 | 1.53 | 0.70 | 21.46 | 347 234 1299 |
| 290.4 | -15.92 | -2.51 | -1.88 | – – – |
| 300.4 | -4.36 | 1.83 | 3.53 | – 406 564 |
| 310.4 | -3.87 | 5.44 | 0.21 | – 724 141 |
| 320.4 | 0.95 | -0.06 | -0.10 | 312 – – |
| 330.4 | 2.67 | 3.31 | 2.43 | 539 601 515 |
| 340.4 | 0.09 | -1.65 | 7.39 | 102 – 925 |
| 350.4 | 1.34 | 3.79 | 0.72 | 405 682 297 |
| 360.4 | 2.61 | 1.36 | 2.61 | 582 420 582 |
| 370.4 | 6.63 | 5.06 | 3.08 | 953 833 650 |
| 380.4 | 1.81 | -3.32 | 3.08 | 512 – 667 |
| 390.4 | -2.38 | -3.43 | -2.45 | – – – |
| 400.4 | 10.12 | 16.35 | 7.66 | 1274 1619 1108 |
| 410.4 | 5.59 | 19.73 | 4.06 | 971 1823 827 |
| 420.4 | 4.55 | 33.12 | 3.43 | 896 2419 779 |
| 430.4 | -18.58 | -29.22 | -0.72 | – – – |
| 440.4 | 6.95 | -41.27 | 2.09 | 1161 – 637 |
| 450.4 | 22.05 | 15.39 | 5.04 | 2115 1767 1011 |
| 460.4 | 7.74 | 17.23 | 6.87 | 1281 1911 1207 |
| 470.4 | 7.67 | 19.06 | 19.27 | 1303 2053 2065 |
| 480.4 | 15.69 | -19.35 | 4.98 | 1903 – 1072 |
| 490.4 | -7.15 | 5.96 | 16.03 | – 1197 1964 |
| 500.4 | 6.95 | 8.66 | 5.95 | 1319 1472 1221 |
| 510.4 | -0.53 | -147.35 | 6.14 | – – 1265 |
| 520.4 | 1.65 | -9.09 | 3.51 | 668 – 975 |
| 530.4 | 0.52 | -3.96 | 19.97 | 382 – 2370 |
| 540.4 | 5.36 | -1.21 | -6.58 | 1251 – – |
| 550.4 | 88.03 | 7.02 | 68.49 | 5164 1458 4555 |
| 560.4 | 10.69 | 1.98 | 33.97 | 1833 788 3266 |
| 570.4 | -0.57 | 4.55 | -9.54 | – 1216 – |
| 580.4 | 7.83 | 393.42 | 64.82 | 1624 11512 4673 |
| 590.4 | 9.35 | 18.81 | 0.08 | 1805 2561 170 |
| 600.4 | -0.79 | -9.59 | -5.41 | – – – |
| 610.4 | -39.76 | -4.41 | -2.41 | – – – |
| 620.4 | -7.57 | -1.81 | -1.06 | – – – |
| 630.4 | -4.60 | -1.89 | -1.04 | – – – |
| 640.4 | -2.25 | -1.72 | 0.02 | – – 99 |
| 650.4 | -2.43 | -1.05 | 0.59 | – – 500 |
| 660.4 | -0.06 | -0.47 | 1.54 | – – 820 |
| 670.4 | -1.52 | -0.42 | 2.17 | – – 989 |
| 680.4 | -1.00 | -0.13 | 2.11 | – – 989 |
| 690.4 | -0.64 | 0.07 | 0.89 | – 188 650 |
| 700.4 | -0.33 | 0.10 | 0.63 | – 222 554 |
| 710.4 | -0.08 | 0.36 | 7.31 | – 424 1921 |
| 720.4 | 0.06 | 0.48 | -3.29 | 181 497 – |
| 730.4 | 0.25 | 0.62 | 1.04 | 369 573 746 |
| 740.4 | 0.37 | 0.68 | -0.13 | 449 612 – |
| 750.4 | 0.50 | 0.77 | 0.70 | 530 660 628 |
| 760.4 | 0.61 | 0.87 | 2.44 | 595 708 1188 |
| 770.4 | 0.71 | 0.81 | -24.60 | 649 694 – |
| 780.4 | 0.80 | 0.99 | -1.33 | 698 777 – |
| 790.4 | 0.88 | 1.06 | -0.24 | 742 813 – |
| 800.4 | 0.96 | 1.12 | 0.21 | 783 847 369 |
| 810.4 | 1.02 | 1.17 | 0.48 | 820 878 564 |
| 820.4 | 1.09 | 1.22 | 0.68 | 855 908 675 |
| 830.4 | 1.14 | 1.27 | 0.82 | 888 936 754 |
| 840.4 | 1.20 | 1.31 | 0.94 | 919 964 817 |
| 850.4 | 1.25 | 1.36 | 1.04 | 950 990 869 |
| 860.4 | 1.29 | 1.39 | 1.13 | 978 1016 915 |
| 870.4 | 1.34 | 1.43 | 1.21 | 1006 1041 955 |
| 880.4 | 1.38 | 1.46 | 1.27 | 1033 1065 993 |
| 890.4 | 1.41 | 1.50 | 1.33 | 1059 1089 1027 |
| 900.4 | 1.45 | 1.53 | 1.38 | 1085 1113 1060 |
| 910.4 | 1.48 | 1.56 | 1.43 | 1109 1136 1090 |
| 920.4 | 1.52 | 1.58 | 1.48 | 1133 1158 1119 |
| 930.4 | 1.55 | 1.61 | 1.52 | 1157 1181 1147 |
| 940.4 | 1.58 | 1.63 | 1.56 | 1180 1202 1174 |
| 950.4 | 1.60 | 1.66 | 1.59 | 1203 1224 1200 |
| 960.4 | 1.63 | 1.68 | 1.63 | 1226 1245 1225 |
| 970.4 | 1.65 | 1.70 | 1.66 | 1248 1266 1250 |
| 980.4 | 1.68 | 1.72 | 1.69 | 1269 1287 1274 |
| 990.4 | 1.70 | 1.74 | 1.72 | 1291 1308 1297 |

Where some of the whole tensor's principal values are negative and others positive the crystal is hyperbolic, and guides light on cones. These are the ranges over which the number of negative values stays the same, leaving out those narrower than 3 cm⁻¹:

| From (cm⁻¹) | To (cm⁻¹) | Signs |
| --- | --- | --- |
| 254 | 259 | two negative |
| 292 | 299 | one principal value negative |
| 308 | 312 | one principal value negative |
| 339 | 345 | one principal value negative |
| 346 | 351 | one principal value negative |
| 421 | 425 | one principal value negative |
| 440 | 443 | one principal value negative |
| 452 | 457 | one principal value negative |
| 462 | 465 | one principal value negative |
| 471 | 475 | one principal value negative |
| 483 | 488 | one principal value negative |
| 488 | 492 | one principal value negative |
| 502 | 507 | one principal value negative |
| 512 | 518 | one principal value negative |
| 520 | 529 | one principal value negative |
| 531 | 535 | one principal value negative |
| 535 | 542 | two negative |
| 542 | 549 | one principal value negative |
| 551 | 562 | one principal value negative |
| 563 | 570 | two negative |
| 570 | 580 | one principal value negative |
| 581 | 585 | two negative |
| 585 | 591 | one principal value negative |
| 592 | 596 | one principal value negative |
| 599 | 604 | two negative |
| 606 | 609 | two negative |
| 616 | 620 | all three negative |
| 623 | 636 | all three negative |
| 638 | 643 | two negative |
| 645 | 660 | two negative |
| 662 | 675 | two negative |
| 678 | 685 | two negative |
| 689 | 698 | one principal value negative |
| 701 | 714 | one principal value negative |
| 716 | 728 | one principal value negative |
| 734 | 741 | one principal value negative |
| 770 | 795 | one principal value negative |

A flat face binds a surface polariton near where ε rises through −1, and a small sphere resonates where it rises through −2. Taking each axis as if it were isotropic, and leaving out crossings that lie within 1 cm⁻¹ of a mode with strength along that axis:

| Axis | ε = −1 (cm⁻¹) | ε = −2 (cm⁻¹) |
| --- | --- | --- |
| x | 133, 199, 209, 230, 234, 274, 280, 282, 294, 407, 455, 469, 485, 494, 499, 509, 556, 570, 600, 608, 642, 659, 680 | 133, 198, 209, 230, 234, 259, 269, 293, 344, 406, 455, 468, 485, 493, 498, 508, 556, 568, 600, 608, 641, 653 |
| y | 124, 146, 182, 225, 242, 258, 276, 289, 317, 341, 359, 381, 407, 417, 425, 443, 455, 473, 481, 486, 498, 508, 541, 553, 586, 621, 635, 642, 651 | 124, 146, 182, 225, 257, 275, 289, 317, 340, 381, 407, 417, 424, 442, 454, 472, 481, 485, 498, 508, 537, 552, 586, 608, 620, 630, 640 |
| z | 243, 257, 272, 274, 286, 293, 310, 316, 348, 493, 543, 554, 578, 589, 606, 611, 613, 620, 631, 676, 687, 699, 725, 738, 782 | 243, 256, 286, 292, 310, 315, 347, 493, 542, 554, 578, 587, 611, 619, 627, 687, 722, 736, 778 |

With a break of under 0.5 cm⁻¹ taken as none, the widest band in which ε is under −1 is 609.5–642.0 cm⁻¹ along x, 509.9–541.4 cm⁻¹ along y and 562.4–578.3 cm⁻¹ along z. Such a band can end within 1 cm⁻¹ of a mode, and so at a crossing that the table leaves out.

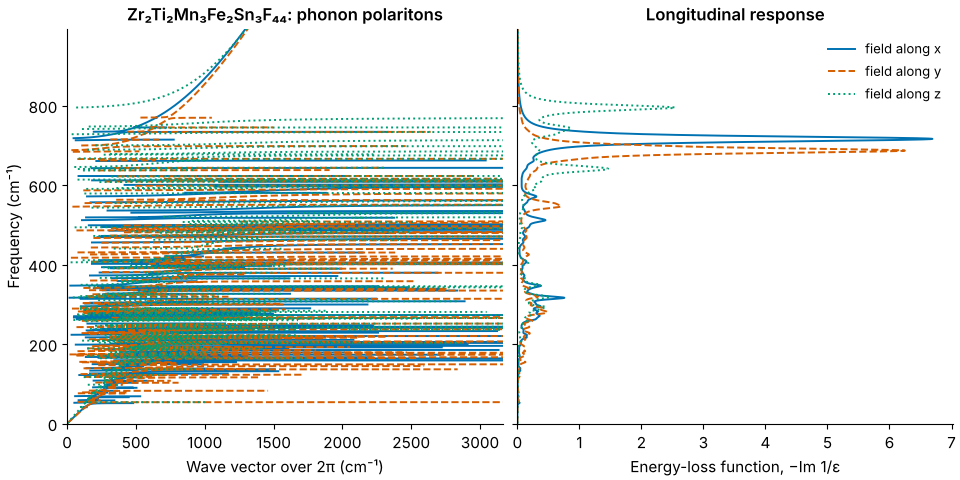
Left: the dispersion of light in ordering F1-6 (P1), without damping, for a field along each Cartesian axis. No wave travels where a curve is missing. Right: the energy-loss function with the assumed widths, which peaks at the longitudinal frequencies.

The widest ranges over which it is hyperbolic without a break, on a grid with steps of 0.17 cm⁻¹, are 502–549, 687–728 and 551–591 cm⁻¹.

## Ordering F1-1 (P1)

It stands for 21% of the polymorph at 300 K. Its modes are its own, so what follows isn't averaged with other orderings.

The modes are from r²SCAN+rVV10 with a Hubbard U of 3.79 eV on Fe and 5.39 eV on Mn, and the response to a field from HSE06, in our DFT code. The log of the vibrations tells of the spins and the U.

Light and a polar vibration of the same frequency mix into a phonon polariton. Its wave vector is k = 2πν√ε(ν), where ε(ν) is ε∞ plus each mode's S/(ν₀² − ν²). The strengths S follow from the Born charges and the modes, and are printed in the log of the infrared spectrum.

With ε∞ of 2.497, 2.487 and 2.534 along x, y and z, and without damping, these give the following. A dash marks a negative permittivity, at which no wave travels. Only the diagonal is used, which is approximate in a crystal of this low symmetry.

| cm⁻¹ | ε xx | ε yy | ε zz | k/2π along x, y, z's fields (cm⁻¹) |
| --- | --- | --- | --- | --- |
| 10.4 | 9.20 | 10.26 | 6.02 | 32 33 26 |
| 20.4 | 9.30 | 10.40 | 6.04 | 62 66 50 |
| 30.4 | 9.50 | 10.67 | 6.09 | 94 99 75 |
| 40.4 | 9.63 | 11.13 | 5.17 | 125 135 92 |
| 50.4 | 14.10 | 19.25 | 6.26 | 189 221 126 |
| 60.4 | -8.08 | 9.84 | 6.27 | – 190 151 |
| 70.4 | 8.30 | 11.40 | 6.19 | 203 238 175 |
| 80.4 | 9.13 | 11.35 | 6.37 | 243 271 203 |
| 90.4 | 10.49 | 13.39 | 7.06 | 293 331 240 |
| 100.4 | 15.90 | 21.06 | 6.54 | 400 461 257 |
| 110.4 | 10.24 | 16.73 | 6.59 | 353 452 283 |
| 120.4 | 23.01 | 58.82 | 6.99 | 578 923 318 |
| 130.4 | 14.31 | -177.19 | 5.41 | 493 – 303 |
| 140.4 | 8.25 | 4.60 | 6.94 | 403 301 370 |
| 150.4 | 15.23 | 19.25 | 7.27 | 587 660 406 |
| 160.4 | -1.36 | 8.68 | 8.06 | – 473 455 |
| 170.4 | 12.71 | 2.61 | 5.39 | 607 275 396 |
| 180.4 | 9.29 | -7.32 | 9.82 | 550 – 565 |
| 190.4 | 34.54 | 2.99 | 12.70 | 1119 329 678 |
| 200.4 | -19.12 | 3.86 | 4.77 | – 394 438 |
| 210.4 | -42.92 | -53.25 | -220.45 | – – – |
| 220.4 | 18.55 | 15.92 | 15.30 | 949 879 862 |
| 230.4 | -22.17 | 13.14 | 18.09 | – 835 980 |
| 240.4 | 73.70 | 7.07 | 258.78 | 2064 639 3867 |
| 250.4 | -12.77 | -9.36 | -5.09 | – – – |
| 260.4 | 2.48 | -4.01 | -9.99 | 410 – – |
| 270.4 | -2.14 | 17.61 | -1.04 | – 1135 – |
| 280.4 | 0.18 | -2.13 | -15.18 | 120 – – |
| 290.4 | -31.68 | -5.35 | -2.15 | – – – |
| 300.4 | 2.18 | -1.02 | 3.34 | 443 – 549 |
| 310.4 | 0.31 | 6.26 | 4.13 | 172 777 631 |
| 320.4 | 1.69 | 3.63 | 1.79 | 416 611 429 |
| 330.4 | 19.19 | 18.40 | 5.40 | 1447 1417 768 |
| 340.4 | 9.01 | 13.40 | -2.57 | 1022 1246 – |
| 350.4 | 1.59 | 2.22 | 1.53 | 442 522 434 |
| 360.4 | 2.60 | 3.10 | 2.76 | 581 634 598 |
| 370.4 | 3.86 | 4.82 | 2.75 | 727 813 614 |
| 380.4 | 4.08 | 5.64 | 3.40 | 768 903 702 |
| 390.4 | 4.92 | 4.63 | 3.82 | 866 840 763 |
| 400.4 | 1.50 | 6.73 | 4.37 | 490 1039 837 |
| 410.4 | 7.25 | 9.46 | 1.44 | 1105 1262 493 |
| 420.4 | 7.23 | 11.20 | 3.79 | 1130 1407 818 |
| 430.4 | -11.22 | -16.94 | 2.59 | – – 692 |
| 440.4 | -8.40 | 1.46 | 4.75 | – 533 959 |
| 450.4 | 2.12 | 1.33 | 5.84 | 655 519 1089 |
| 460.4 | 3.57 | 4.62 | 5.67 | 870 990 1097 |
| 470.4 | 8.67 | 11.05 | 6.29 | 1385 1564 1180 |
| 480.4 | -5.60 | -26.74 | -19.54 | – – – |
| 490.4 | 14.45 | 11.55 | 5.84 | 1864 1667 1185 |
| 500.4 | -5.20 | 22.89 | 13.05 | – 2394 1808 |
| 510.4 | 0.12 | -22.23 | 6.78 | 179 – 1329 |
| 520.4 | 2.14 | -8.07 | 9.48 | 761 – 1602 |
| 530.4 | -22.76 | -69.53 | -148.61 | – – – |
| 540.4 | 6.77 | -1.87 | -2.90 | 1406 – – |
| 550.4 | -21.45 | -2.72 | -23.61 | – – – |
| 560.4 | 40.88 | 1.10 | 121.90 | 3583 588 6187 |
| 570.4 | -0.13 | 4.40 | -8.75 | – 1197 – |
| 580.4 | 3.85 | -27.11 | -7.61 | 1139 – – |
| 590.4 | 9.53 | -0.28 | 0.29 | 1823 – 316 |
| 600.4 | 47.93 | -12.02 | -6.67 | 4156 – – |
| 610.4 | -15.40 | -1.86 | -1.76 | – – – |
| 620.4 | -5.32 | -1.14 | -1.82 | – – – |
| 630.4 | -4.23 | -1.85 | -0.87 | – – – |
| 640.4 | 21.06 | 0.41 | 5.51 | 2939 412 1503 |
| 650.4 | -2.11 | -0.65 | 0.58 | – – 495 |
| 660.4 | 3.81 | -0.06 | 0.98 | 1289 – 654 |
| 670.4 | -1.39 | -0.28 | 2.26 | – – 1009 |
| 680.4 | -0.91 | -0.06 | 2.92 | – – 1162 |
| 690.4 | -0.59 | 0.13 | 1.51 | – 246 848 |
| 700.4 | -0.31 | 0.34 | 3.92 | – 407 1388 |
| 710.4 | -0.06 | 0.40 | 6.31 | – 451 1785 |
| 720.4 | 0.07 | 0.50 | -3.49 | 195 509 – |
| 730.4 | 0.25 | 0.64 | -0.15 | 369 584 – |
| 740.4 | 0.38 | 0.70 | 0.47 | 457 620 509 |
| 750.4 | 0.61 | 0.93 | 11.09 | 586 722 2499 |
| 760.4 | 0.62 | 0.88 | 1.88 | 597 714 1043 |
| 770.4 | 0.72 | 0.97 | 6.14 | 652 758 1909 |
| 780.4 | 0.80 | 1.01 | -3.45 | 700 783 – |
| 790.4 | 0.88 | 1.08 | -0.67 | 744 820 – |
| 800.4 | 0.96 | 1.13 | 0.04 | 784 853 150 |
| 810.4 | 1.03 | 1.19 | 0.39 | 821 883 508 |
| 820.4 | 1.09 | 1.24 | 0.62 | 855 913 648 |
| 830.4 | 1.14 | 1.28 | 0.79 | 888 941 739 |
| 840.4 | 1.20 | 1.33 | 0.92 | 920 968 808 |
| 850.4 | 1.25 | 1.37 | 1.03 | 950 994 863 |
| 860.4 | 1.29 | 1.40 | 1.12 | 978 1020 911 |
| 870.4 | 1.34 | 1.44 | 1.20 | 1006 1045 953 |
| 880.4 | 1.38 | 1.47 | 1.27 | 1033 1069 992 |
| 890.4 | 1.41 | 1.51 | 1.33 | 1059 1093 1027 |
| 900.4 | 1.45 | 1.54 | 1.39 | 1084 1116 1060 |
| 910.4 | 1.48 | 1.56 | 1.43 | 1109 1139 1091 |
| 920.4 | 1.52 | 1.59 | 1.48 | 1133 1161 1120 |
| 930.4 | 1.55 | 1.62 | 1.52 | 1157 1183 1148 |
| 940.4 | 1.57 | 1.64 | 1.56 | 1180 1205 1175 |
| 950.4 | 1.60 | 1.67 | 1.60 | 1203 1227 1201 |
| 960.4 | 1.63 | 1.69 | 1.63 | 1225 1248 1226 |
| 970.4 | 1.65 | 1.71 | 1.66 | 1247 1269 1251 |
| 980.4 | 1.68 | 1.73 | 1.69 | 1269 1289 1275 |
| 990.4 | 1.70 | 1.75 | 1.72 | 1291 1310 1298 |

Where some of the whole tensor's principal values are negative and others positive the crystal is hyperbolic, and guides light on cones. These are the ranges over which the number of negative values stays the same, leaving out those narrower than 3 cm⁻¹:

| From (cm⁻¹) | To (cm⁻¹) | Signs |
| --- | --- | --- |
| 130 | 134 | one principal value negative |
| 215 | 219 | one principal value negative |
| 291 | 296 | one principal value negative |
| 306 | 312 | one principal value negative |
| 312 | 316 | one principal value negative |
| 438 | 446 | one principal value negative |
| 481 | 487 | one principal value negative |
| 493 | 496 | one principal value negative |
| 497 | 502 | one principal value negative |
| 510 | 514 | one principal value negative |
| 517 | 530 | one principal value negative |
| 531 | 535 | one principal value negative |
| 535 | 541 | two negative |
| 541 | 549 | one principal value negative |
| 549 | 552 | two negative |
| 552 | 561 | one principal value negative |
| 561 | 570 | two negative |
| 570 | 579 | one principal value negative |
| 579 | 587 | two negative |
| 588 | 592 | one principal value negative |
| 599 | 603 | two negative |
| 605 | 610 | all three negative |
| 610 | 613 | two negative |
| 616 | 620 | all three negative |
| 622 | 636 | all three negative |
| 641 | 644 | all three negative |
| 645 | 653 | two negative |
| 654 | 658 | two negative |
| 661 | 673 | two negative |
| 674 | 677 | two negative |
| 677 | 683 | two negative |
| 686 | 704 | one principal value negative |
| 706 | 714 | one principal value negative |
| 715 | 731 | one principal value negative |
| 735 | 738 | one principal value negative |
| 775 | 800 | one principal value negative |

A flat face binds a surface polariton near where ε rises through −1, and a small sphere resonates where it rises through −2. Taking each axis as if it were isotropic, and leaving out crossings that lie within 1 cm⁻¹ of a mode with strength along that axis:

| Axis | ε = −1 (cm⁻¹) | ε = −2 (cm⁻¹) |
| --- | --- | --- |
| x | 160, 197, 201, 217, 226, 232, 273, 294, 309, 344, 431, 444, 482, 496, 554, 569, 639, 657, 679 | 197, 201, 217, 225, 231, 256, 278, 293, 308, 431, 443, 481, 496, 554, 568, 639, 651, 666 |
| y | 123, 138, 168, 196, 209, 218, 242, 251, 254, 267, 281, 285, 300, 313, 344, 428, 433, 439, 449, 458, 484, 495, 503, 529, 544, 553, 590, 612, 620, 636, 646, 655 | 168, 209, 217, 242, 266, 298, 313, 428, 433, 439, 449, 457, 483, 495, 503, 529, 540, 551, 588, 610, 620, 629, 639 |
| z | 254, 258, 267, 288, 319, 409, 481, 541, 553, 577, 588, 604, 612, 629, 685, 705, 726, 788 | 254, 258, 267, 285, 409, 481, 541, 553, 577, 586, 610, 620, 624, 684, 723, 783 |

With a break of under 0.5 cm⁻¹ taken as none, the widest band in which ε is under −1 is 602.8–639.3 cm⁻¹ along x, 514.5–529.2 cm⁻¹ along y and 561.0–577.2 cm⁻¹ along z. Such a band can end within 1 cm⁻¹ of a mode, and so at a crossing that the table leaves out.

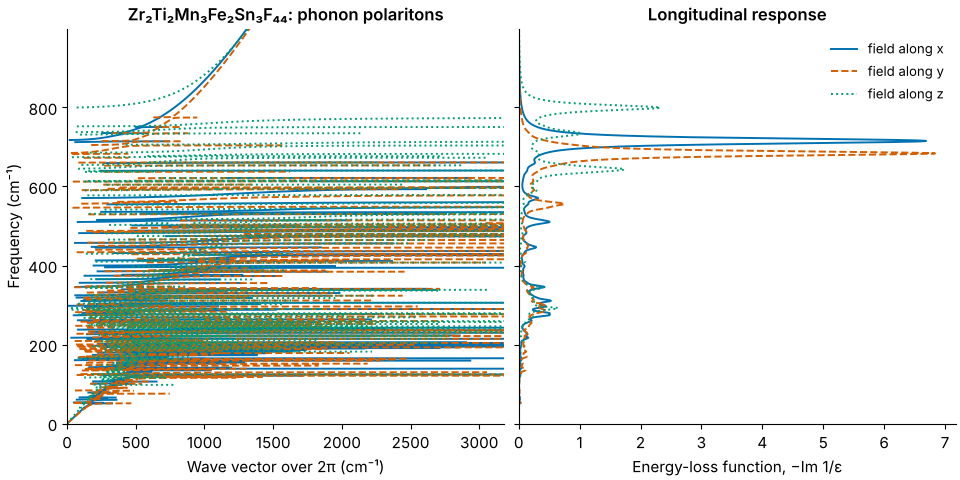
Left: the dispersion of light in ordering F1-1 (P1), without damping, for a field along each Cartesian axis. No wave travels where a curve is missing. Right: the energy-loss function with the assumed widths, which peaks at the longitudinal frequencies.

The widest ranges over which it is hyperbolic without a break, on a grid with steps of 0.17 cm⁻¹, are 497–592, 684–731 and 775–800 cm⁻¹.
